# Permittivity and Born charges: HfMo3F22, polymorph S2

The nominal charges in HfMo3F22 are Hf +4, Mo +6 and F -1.

## The electrons' response

A steady field polarises the electrons while the nuclei stay where they are. Density-functional perturbation theory gives that response, local fields included, here in r²SCAN in our DFT code, starting from a mesh of 4×2×2 k-points. The cell is the one that was relaxed for the vibrations, in r²SCAN+rVV10, and the axes are its Cartesian ones. The gap in this run is 4.16 eV.

It returned the following, as our script lays it out, with the sites numbered from 0 in the order F1, F2, F3, F4, F5, F6, F7, F8, F9, F10, F11, F12, F13, F14, F15, F16, F17, F18, F19, F20, F21, F22, F23, F24, F25, F26, F27, F28, F29, F30, F31, F32, F33, F34, F35, F36, F37, F38, F39, F40, F41, F42, F43, F44, Mo1, Mo2, Mo3, Mo4, Mo5, Mo6, Hf1, Hf2.

```
  ε∞ (high-frequency dielectric tensor):
        2.408059    -0.006564    -0.016145
       -0.006564     2.396480    -0.032673
       -0.016145    -0.032673     2.326796
  Born effective charges Z* (e; rows j = field, columns β = displacement):
    site 0:
         -0.680278     0.520642     0.150368
          0.499388    -1.452417    -0.291037
          0.127146    -0.253264    -0.514980
    site 1:
         -1.384094    -0.217064    -0.580465
         -0.205795    -0.479296    -0.123648
         -0.557106    -0.121551    -0.772369
    site 2:
         -1.381721    -0.274463    -0.573755
         -0.252988    -0.495669    -0.158648
         -0.551338    -0.161528    -0.759329
    site 3:
         -0.630916     0.495326     0.110813
          0.475919    -1.528153    -0.252416
          0.107959    -0.259489    -0.476097
    site 4:
         -0.693595    -0.269693     0.475524
         -0.277183    -0.714476     0.485583
          0.450782     0.441251    -1.233911
    site 5:
         -0.675496     0.507846     0.149233
          0.495542    -1.429585    -0.308975
          0.130459    -0.268511    -0.521179
    site 6:
         -0.879845     0.451114     0.191905
          0.456477    -1.358009    -0.340597
          0.171940    -0.276724    -0.768250
    site 7:
         -1.378794    -0.182830    -0.609048
         -0.190585    -0.456165    -0.121981
         -0.573096    -0.112688    -0.796940
    site 8:
         -0.655766     0.497963     0.136028
          0.490489    -1.502959    -0.289465
          0.119821    -0.257651    -0.508776
    site 9:
         -0.881434    -0.198038     0.449361
         -0.214542    -0.772410     0.348155
          0.439812     0.285668    -1.353307
    site 10:
         -0.881434    -0.198038     0.449361
         -0.214542    -0.772410     0.348155
          0.439812     0.285668    -1.353307
    site 11:
         -1.453293    -0.596318     0.041790
         -0.501482    -1.020069     0.155124
          0.016540     0.173121    -0.938909
    site 12:
         -0.879845     0.451114     0.191905
          0.456477    -1.358009    -0.340597
          0.171940    -0.276724    -0.768250
    site 13:
         -1.342771    -0.252883    -0.566576
         -0.232402    -0.504444    -0.148015
         -0.540898    -0.149790    -0.782292
    site 14:
         -0.684511     0.507700     0.099261
          0.535922    -1.533476    -0.235085
          0.107757    -0.234651    -0.512335
    site 15:
         -1.351618    -0.206867    -0.583039
         -0.208629    -0.490418    -0.136535
         -0.549491    -0.131499    -0.789917
    site 16:
         -0.677348     0.515105     0.138694
          0.504629    -1.462616    -0.288761
          0.116670    -0.247976    -0.497847
    site 17:
         -0.671804    -0.275461     0.445583
         -0.283792    -0.741192     0.518268
          0.427841     0.476602    -1.227505
    site 18:
         -0.696319    -0.302020     0.434835
         -0.312986    -0.802751     0.511891
          0.457406     0.516500    -1.234946
    site 19:
         -1.381721    -0.274463    -0.573755
         -0.252988    -0.495669    -0.158648
         -0.551338    -0.161528    -0.759329
    site 20:
         -0.655766     0.497963     0.136028
          0.490489    -1.502959    -0.289465
          0.119821    -0.257651    -0.508776
    site 21:
         -1.393126    -0.221839    -0.579088
         -0.209144    -0.485799    -0.124956
         -0.557820    -0.132075    -0.765768
    site 22:
         -1.378794    -0.182830    -0.609048
         -0.190585    -0.456165    -0.121981
         -0.573096    -0.112688    -0.796940
    site 23:
         -0.685530    -0.266349     0.466059
         -0.272850    -0.703543     0.487180
          0.449161     0.454404    -1.244127
    site 24:
         -0.630916     0.495326     0.110813
          0.475919    -1.528153    -0.252416
          0.107959    -0.259489    -0.476097
    site 25:
         -1.452590     0.461243    -0.379428
          0.376525    -1.145033     0.040022
         -0.332423     0.021266    -0.814493
    site 26:
         -0.675496     0.507846     0.149233
          0.495542    -1.429585    -0.308975
          0.130459    -0.268511    -0.521179
    site 27:
         -0.685530    -0.266349     0.466059
         -0.272850    -0.703543     0.487180
          0.449161     0.454404    -1.244127
    site 28:
         -1.351618    -0.206867    -0.583039
         -0.208629    -0.490418    -0.136535
         -0.549491    -0.131499    -0.789917
    site 29:
         -0.671804    -0.275461     0.445583
         -0.283792    -0.741192     0.518268
          0.427841     0.476602    -1.227505
    site 30:
         -0.696319    -0.302020     0.434835
         -0.312986    -0.802751     0.511891
          0.457406     0.516500    -1.234946
    site 31:
         -0.684511     0.507700     0.099261
          0.535922    -1.533476    -0.235085
          0.107757    -0.234651    -0.512335
    site 32:
         -0.693595    -0.269693     0.475524
         -0.277183    -0.714476     0.485583
          0.450782     0.441251    -1.233911
    site 33:
         -1.393126    -0.221839    -0.579088
         -0.209144    -0.485799    -0.124956
         -0.557820    -0.132075    -0.765768
    site 34:
         -0.637842    -0.291923     0.423988
         -0.275310    -0.782262     0.537636
          0.402647     0.538200    -1.214073
    site 35:
         -1.342771    -0.252883    -0.566576
         -0.232402    -0.504444    -0.148015
         -0.540898    -0.149790    -0.782292
    site 36:
         -0.677348     0.515105     0.138694
          0.504629    -1.462616    -0.288761
          0.116670    -0.247976    -0.497847
    site 37:
         -0.679945    -0.272321     0.458237
         -0.281656    -0.738375     0.509537
          0.441580     0.472883    -1.231108
    site 38:
         -1.384094    -0.217064    -0.580465
         -0.205795    -0.479296    -0.123648
         -0.557106    -0.121551    -0.772369
    site 39:
         -0.679945    -0.272321     0.458237
         -0.281656    -0.738375     0.509537
          0.441580     0.472883    -1.231108
    site 40:
         -0.637842    -0.291923     0.423988
         -0.275310    -0.782262     0.537636
          0.402647     0.538200    -1.214073
    site 41:
         -0.680278     0.520642     0.150368
          0.499388    -1.452417    -0.291037
          0.127146    -0.253264    -0.514980
    site 42:
         -1.453293    -0.596318     0.041790
         -0.501482    -1.020069     0.155124
          0.016540     0.173121    -0.938909
    site 43:
         -1.452590     0.461243    -0.379428
          0.376525    -1.145033     0.040022
         -0.332423     0.021266    -0.814493
    site 44:
          5.407086    -0.024674    -0.032715
          0.001638     5.453074    -0.173231
         -0.013172    -0.119270     4.993518
    site 45:
          5.465429     0.010873     0.026604
          0.010698     5.345418    -0.130866
         -0.001787    -0.149884     5.077465
    site 46:
          5.407086    -0.024674    -0.032715
          0.001638     5.453074    -0.173231
         -0.013172    -0.119270     4.993518
    site 47:
          5.465429     0.010873     0.026604
          0.010698     5.345418    -0.130866
         -0.001787    -0.149884     5.077465
    site 48:
          5.411153    -0.020357    -0.051379
         -0.015098     5.385578    -0.198176
         -0.009481    -0.232550     5.033292
    site 49:
          5.411153    -0.020357    -0.051379
         -0.015098     5.385578    -0.198176
         -0.009481    -0.232550     5.033292
    site 50:
          4.684969    -0.094711    -0.242787
         -0.112785     4.415046    -0.271005
         -0.280911    -0.270795     3.854184
    site 51:
          4.684969    -0.094711    -0.242787
         -0.112785     4.415046    -0.271005
         -0.280911    -0.270795     3.854184
  Z* charge neutrality: 0.05489953 e pre-enforcement
  ε∞ is read to err by 0.000043, Z* by 0.000448 e
```

This build chooses its own k-points for the field. Its relative estimates, times the values, put the error of ε∞ at 4.3e-05 and that of the charges at 0.000448 e.

The principal values of the electronic permittivity ε∞ are 2.311, 2.409 and 2.411, with a mean of 2.377. Their square roots, 1.520, 1.552 and 1.553, are the refractive indices well below the gap and above the vibrations.

## Born charges

A Born charge Z*(αβ) is the dipole along α that appears for each Å that the atom moves along β, which is also the force along β in a field along α. The charges have to sum to zero over the cell. Our DFT code's raw ones missed that by 0.055 e, which it took off itself. The printed tensors come to the following in e, for one atom of each site:

| Site | Atoms | Mean | Principal values of the symmetric part |
| --- | --- | --- | --- |
| F1 | 2 | -0.883 | -1.78 -0.44 -0.43 |
| F2 | 2 | -0.879 | -1.77 -0.44 -0.43 |
| F3 | 2 | -0.879 | -1.79 -0.43 -0.42 |
| F4 | 2 | -0.878 | -1.80 -0.42 -0.42 |
| F5 | 2 | -0.881 | -1.77 -0.44 -0.43 |
| F6 | 2 | -0.875 | -1.76 -0.44 -0.42 |
| F7 | 2 | -1.002 | -1.76 -0.64 -0.61 |
| F8 | 2 | -0.877 | -1.78 -0.43 -0.42 |
| F9 | 2 | -0.889 | -1.80 -0.44 -0.43 |
| F10 | 2 | -1.002 | -1.76 -0.64 -0.61 |
| F12 | 2 | -1.137 | -1.84 -0.97 -0.60 |
| F14 | 2 | -0.877 | -1.75 -0.44 -0.44 |
| F15 | 2 | -0.910 | -1.83 -0.46 -0.43 |
| F16 | 2 | -0.877 | -1.75 -0.44 -0.44 |
| F17 | 2 | -0.879 | -1.78 -0.43 -0.42 |
| F18 | 2 | -0.880 | -1.78 -0.44 -0.42 |
| F19 | 2 | -0.911 | -1.83 -0.46 -0.44 |
| F22 | 2 | -0.882 | -1.78 -0.44 -0.43 |
| F24 | 2 | -0.878 | -1.78 -0.43 -0.42 |
| F26 | 2 | -1.137 | -1.84 -0.97 -0.60 |
| F35 | 2 | -0.878 | -1.79 -0.42 -0.42 |
| F38 | 2 | -0.883 | -1.79 -0.44 -0.43 |
| Mo1 | 2 | 5.285 | 4.95 5.41 5.50 |
| Mo2 | 2 | 5.296 | 5.02 5.41 5.47 |
| Mo5 | 2 | 5.277 | 4.93 5.41 5.49 |
| Hf1 | 2 | 4.318 | 3.67 4.52 4.76 |

The mean Born charges are -0.92 on F (nominally -1), +5.29 on Mo (nominally +6) and +4.32 on Hf (nominally +4). A Born charge differs from the ion's own charge because electrons shift along the bonds as their lengths change. The nominal charges are only those assumed for the formula, and needn't be the ions' own.

## The lattice's part

In a slow field the ions move too, along the modes that were calculated for the vibrations at Γ. A mode with the mass-weighted eigenvector e has the dipole p(α) = Σ Z*(αβ) e(β)/√m, summed over the atoms, and adds 4π(e²/4πε₀) p(α) p(β)/(V ω²) to the permittivity, where e²/4πε₀ = 14.400 eV Å.

For the mode that adds most, at 236 cm⁻¹ (Au), |p|² is 0.43253 e²/amu, ω² is 0.20416 eV/Å²/amu and V is 707.15 Å³. So it adds 4π × 14.400 × 0.43253/(707.15 × 0.20416) = 0.542 to the trace, or 0.181 to the mean. All the real modes that carry a dipole follow.

| cm⁻¹ | Symmetry | Dipole p (e/√amu) | Δε xx | yy | zz | yz | xz | xy | Mean |
| --- | --- | --- | --- | --- | --- | --- | --- | --- | --- |
| 29.8 | Au | 0.0634 0.0119 0.0332 | 0.314 | 0.011 | 0.086 | 0.031 | 0.164 | 0.059 | 0.137 |
| 33.4 | Au | 0.0085 0.0376 -0.0056 | 0.004 | 0.088 | 0.002 | -0.013 | -0.003 | 0.020 | 0.032 |
| 38.0 | Au | 0.0335 -0.0051 0.0205 | 0.054 | 0.001 | 0.020 | -0.005 | 0.033 | -0.008 | 0.025 |
| 40.8 | Au | 0.0247 0.0039 0.0052 | 0.026 | 0.001 | 0.001 | 0.001 | 0.005 | 0.004 | 0.009 |
| 43.1 | Au | -0.0105 -0.0033 0.0269 | 0.004 | 0.000 | 0.027 | -0.003 | -0.011 | 0.001 | 0.011 |
| 47.4 | Au | -0.0016 0.0218 -0.0099 | 0.000 | 0.015 | 0.003 | -0.007 | 0.000 | -0.001 | 0.006 |
| 56.6 | Au | -0.0266 0.0420 -0.0007 | 0.015 | 0.038 | 0.000 | -0.001 | 0.000 | -0.024 | 0.018 |
| 60.3 | Au | -0.0336 -0.0203 0.0203 | 0.022 | 0.008 | 0.008 | -0.008 | -0.013 | 0.013 | 0.012 |
| 63.2 | Au | 0.0597 0.0139 -0.0021 | 0.062 | 0.003 | 0.000 | -0.001 | -0.002 | 0.015 | 0.022 |
| 65.8 | Au | -0.0402 0.0242 -0.0153 | 0.026 | 0.009 | 0.004 | -0.006 | 0.010 | -0.016 | 0.013 |
| 78.3 | Au | -0.0512 0.0037 0.0091 | 0.030 | 0.000 | 0.001 | 0.000 | -0.005 | -0.002 | 0.010 |
| 80.1 | Au | -0.0326 -0.0151 -0.0072 | 0.012 | 0.002 | 0.001 | 0.001 | 0.003 | 0.005 | 0.005 |
| 83.0 | Au | 0.0465 0.0089 0.0113 | 0.022 | 0.001 | 0.001 | 0.001 | 0.005 | 0.004 | 0.008 |
| 84.8 | Au | 0.0328 -0.0225 0.0205 | 0.010 | 0.005 | 0.004 | -0.004 | 0.007 | -0.007 | 0.006 |
| 87.1 | Au | -0.0947 -0.0173 -0.0106 | 0.082 | 0.003 | 0.001 | 0.002 | 0.009 | 0.015 | 0.029 |
| 89.6 | Au | 0.0331 0.0115 0.0070 | 0.010 | 0.001 | 0.000 | 0.001 | 0.002 | 0.003 | 0.004 |
| 93.6 | Au | 0.0292 -0.0024 0.0107 | 0.007 | 0.000 | 0.001 | 0.000 | 0.002 | -0.001 | 0.003 |
| 94.7 | Au | 0.0540 0.0002 0.0219 | 0.023 | 0.000 | 0.004 | 0.000 | 0.009 | 0.000 | 0.009 |
| 117.9 | Au | 0.0124 0.0240 0.0558 | 0.001 | 0.003 | 0.016 | 0.007 | 0.003 | 0.001 | 0.006 |
| 122.7 | Au | -0.0119 -0.0593 0.0203 | 0.001 | 0.016 | 0.002 | -0.006 | -0.001 | 0.003 | 0.006 |
| 132.5 | Au | 0.0044 -0.1050 0.0364 | 0.000 | 0.044 | 0.005 | -0.015 | 0.001 | -0.002 | 0.016 |
| 135.1 | Au | -0.1808 -0.0094 -0.0081 | 0.125 | 0.000 | 0.000 | 0.000 | 0.006 | 0.006 | 0.042 |
| 137.8 | Au | 0.0576 0.0041 -0.0272 | 0.012 | 0.000 | 0.003 | 0.000 | -0.006 | 0.001 | 0.005 |
| 141.3 | Au | 0.0105 0.0067 -0.0084 | 0.000 | 0.000 | 0.000 | 0.000 | 0.000 | 0.000 | 0.000 |
| 143.8 | Au | -0.0405 -0.0054 -0.0327 | 0.006 | 0.000 | 0.004 | 0.001 | 0.004 | 0.001 | 0.003 |
| 149.3 | Au | -0.0055 0.0867 -0.0507 | 0.000 | 0.023 | 0.008 | -0.014 | 0.001 | -0.001 | 0.011 |
| 150.2 | Au | -0.1019 -0.0980 -0.1470 | 0.032 | 0.030 | 0.067 | 0.044 | 0.046 | 0.031 | 0.043 |
| 152.3 | Au | -0.1908 -0.0407 -0.1705 | 0.109 | 0.005 | 0.087 | 0.021 | 0.098 | 0.023 | 0.067 |
| 159.5 | Au | -0.0341 0.0250 0.0021 | 0.003 | 0.002 | 0.000 | 0.000 | 0.000 | -0.002 | 0.002 |
| 164.3 | Au | -0.0101 0.0517 -0.0212 | 0.000 | 0.007 | 0.001 | -0.003 | 0.001 | -0.001 | 0.003 |
| 181.1 | Au | -0.4144 0.0858 0.2203 | 0.364 | 0.016 | 0.103 | 0.040 | -0.194 | -0.075 | 0.161 |
| 197.8 | Au | 0.0048 -0.4049 0.1709 | 0.000 | 0.292 | 0.052 | -0.123 | 0.001 | -0.003 | 0.115 |
| 235.6 | Au | -0.6423 -0.0916 -0.1078 | 0.517 | 0.011 | 0.015 | 0.012 | 0.087 | 0.074 | 0.181 |
| 239.0 | Au | -0.0433 -0.4593 0.3321 | 0.002 | 0.257 | 0.134 | -0.186 | -0.018 | 0.024 | 0.131 |
| 239.7 | Au | -0.2631 0.4421 0.3224 | 0.084 | 0.237 | 0.126 | 0.173 | -0.103 | -0.141 | 0.149 |
| 241.0 | Au | -0.1435 -0.1841 0.2131 | 0.025 | 0.041 | 0.054 | -0.047 | -0.037 | 0.032 | 0.040 |
| 245.5 | Au | -0.1359 -0.0297 -0.3521 | 0.021 | 0.001 | 0.143 | 0.012 | 0.055 | 0.005 | 0.055 |
| 252.5 | Au | -0.0729 -0.0756 -0.0587 | 0.006 | 0.006 | 0.004 | 0.005 | 0.005 | 0.006 | 0.005 |
| 254.6 | Au | -0.0234 0.2200 -0.0533 | 0.001 | 0.052 | 0.003 | -0.013 | 0.001 | -0.006 | 0.019 |
| 256.6 | Au | 0.0785 0.0306 -0.0940 | 0.007 | 0.001 | 0.009 | -0.003 | -0.008 | 0.003 | 0.006 |
| 266.2 | Au | 0.0014 -0.0254 0.0295 | 0.000 | 0.001 | 0.001 | -0.001 | 0.000 | 0.000 | 0.000 |
| 278.6 | Au | -0.0007 0.1137 -0.0464 | 0.000 | 0.012 | 0.002 | -0.005 | 0.000 | 0.000 | 0.005 |
| 297.5 | Au | -0.2768 0.0567 0.1680 | 0.060 | 0.003 | 0.022 | 0.007 | -0.037 | -0.012 | 0.028 |
| 303.9 | Au | -0.1019 0.0050 0.0455 | 0.008 | 0.000 | 0.002 | 0.000 | -0.003 | 0.000 | 0.003 |
| 305.8 | Au | -0.0177 0.0378 -0.0165 | 0.000 | 0.001 | 0.000 | 0.000 | 0.000 | 0.000 | 0.000 |
| 306.0 | Au | -0.0565 0.0159 0.0302 | 0.002 | 0.000 | 0.001 | 0.000 | -0.001 | -0.001 | 0.001 |
| 308.4 | Au | -0.0427 0.0748 -0.0050 | 0.001 | 0.004 | 0.000 | 0.000 | 0.000 | -0.002 | 0.002 |
| 309.3 | Au | -0.0150 -0.0803 -0.0005 | 0.000 | 0.005 | 0.000 | 0.000 | 0.000 | 0.001 | 0.002 |
| 311.1 | Au | -0.0329 0.0112 -0.0422 | 0.001 | 0.000 | 0.001 | 0.000 | 0.001 | 0.000 | 0.001 |
| 312.5 | Au | -0.0408 -0.0258 0.0354 | 0.001 | 0.000 | 0.001 | -0.001 | -0.001 | 0.001 | 0.001 |
| 313.5 | Au | 0.0559 0.0241 -0.0166 | 0.002 | 0.000 | 0.000 | 0.000 | -0.001 | 0.001 | 0.001 |
| 315.1 | Au | -0.0230 0.0454 -0.0285 | 0.000 | 0.001 | 0.001 | -0.001 | 0.000 | -0.001 | 0.001 |
| 344.9 | Au | 0.0001 0.3693 -0.1451 | 0.000 | 0.080 | 0.012 | -0.031 | 0.000 | 0.000 | 0.031 |
| 458.9 | Au | 0.6975 0.1293 0.3331 | 0.161 | 0.006 | 0.037 | 0.014 | 0.077 | 0.030 | 0.068 |
| 527.0 | Au | -0.0015 -0.6461 0.2571 | 0.000 | 0.105 | 0.017 | -0.042 | 0.000 | 0.000 | 0.040 |
| 635.8 | Au | -0.1200 -0.0161 -0.0363 | 0.002 | 0.000 | 0.000 | 0.000 | 0.001 | 0.000 | 0.001 |
| 641.6 | Au | 0.0119 -0.0232 -0.0055 | 0.000 | 0.000 | 0.000 | 0.000 | 0.000 | 0.000 | 0.000 |
| 642.7 | Au | -0.0017 -0.0646 0.0617 | 0.000 | 0.001 | 0.001 | -0.001 | 0.000 | 0.000 | 0.000 |
| 644.1 | Au | 0.0275 0.0721 -0.0353 | 0.000 | 0.001 | 0.000 | 0.000 | 0.000 | 0.000 | 0.000 |
| 646.7 | Au | 0.1046 -0.1523 -0.0913 | 0.002 | 0.004 | 0.001 | 0.002 | -0.002 | -0.003 | 0.002 |
| 652.7 | Au | 0.0386 -0.0869 -0.1935 | 0.000 | 0.001 | 0.006 | 0.003 | -0.001 | -0.001 | 0.003 |
| 656.4 | Au | 0.4766 -0.2598 -0.7460 | 0.037 | 0.011 | 0.090 | 0.031 | -0.057 | -0.020 | 0.046 |
| 672.4 | Au | -0.0294 -0.5575 0.2830 | 0.000 | 0.048 | 0.012 | -0.024 | -0.001 | 0.003 | 0.020 |
| 692.5 | Au | -1.6938 0.6207 0.0129 | 0.416 | 0.056 | 0.000 | 0.001 | -0.003 | -0.153 | 0.157 |
| 693.6 | Au | -0.6468 -1.4938 0.4575 | 0.061 | 0.323 | 0.030 | -0.099 | -0.043 | 0.140 | 0.138 |
| 697.5 | Au | -0.0915 0.2901 -0.7129 | 0.001 | 0.012 | 0.073 | -0.030 | 0.009 | -0.004 | 0.029 |
| 700.7 | Au | 0.2361 0.5497 0.5103 | 0.008 | 0.043 | 0.037 | 0.040 | 0.017 | 0.018 | 0.029 |
| 701.7 | Au | -0.3775 0.1356 -0.1736 | 0.020 | 0.003 | 0.004 | -0.003 | 0.009 | -0.007 | 0.009 |
| 710.1 | Au | 0.1291 0.2819 1.2113 | 0.002 | 0.011 | 0.202 | 0.047 | 0.022 | 0.005 | 0.072 |
| 731.7 | Au | -0.0027 0.0151 0.2144 | 0.000 | 0.000 | 0.006 | 0.000 | 0.000 | 0.000 | 0.002 |
| 734.7 | Au | -0.0150 0.0855 0.0556 | 0.000 | 0.001 | 0.000 | 0.001 | 0.000 | 0.000 | 0.000 |
| 734.9 | Au | -0.0059 -0.0476 0.0453 | 0.000 | 0.000 | 0.000 | 0.000 | 0.000 | 0.000 | 0.000 |
| 744.6 | Au | -0.0456 -0.3822 -0.3407 | 0.000 | 0.018 | 0.015 | 0.016 | 0.002 | 0.002 | 0.011 |
| 754.8 | Au | -0.0378 0.0286 -0.3514 | 0.000 | 0.000 | 0.015 | -0.001 | 0.002 | 0.000 | 0.005 |
| 770.8 | Au | -0.0189 0.0131 0.0975 | 0.000 | 0.000 | 0.001 | 0.000 | 0.000 | 0.000 | 0.000 |

With ε∞, the static permittivity is:

```
 5.233   0.049   0.133
 0.049   4.376  -0.214
 0.133  -0.214   3.918
```

Its principal values are 3.82, 4.46 and 5.25, with a mean of 4.51, of which the lattice gives 47%. It is the value at fixed cell shape, harmonic and at 0 K.

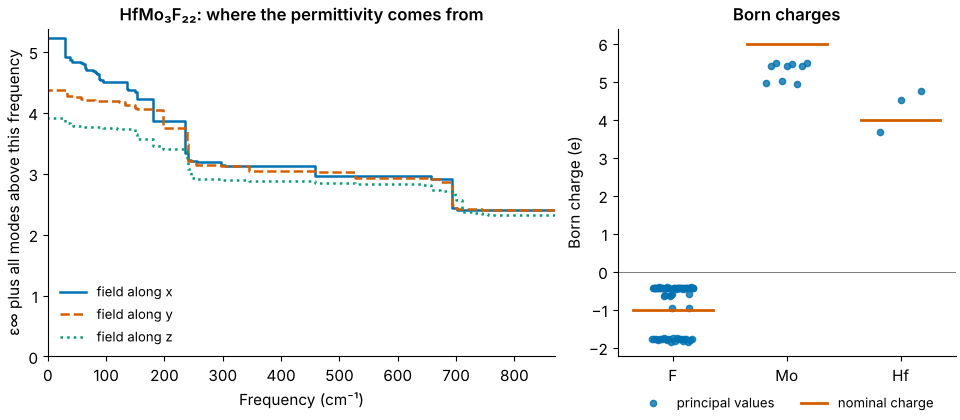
Left: the diagonal entries of the permittivity of polymorph S2 of HfMo3F22, as ε∞ plus what each real polar mode adds, summed from the highest mode down, so that they reach the static values at zero frequency. Right: the three principal values of the Born charge of each site, by element.

## Longitudinal modes

A long longitudinal wave of polarisation carries its own field, which stiffens it. For a wave along the unit vector q, the dynamical matrix gains 4π(e²/4πε₀) (q·p)(q·p)′/(V q·ε∞·q) between any two polar modes. The table has the polar modes' frequencies in cm⁻¹, in order, without that field and for waves along each axis. A row needn't be one mode throughout, since the field mixes them.

| No field | q along x | q along y | q along z |
| --- | --- | --- | --- |
| 29.8 | 30.7 | 29.9 | 30.2 |
| 33.4 | 33.5 | 33.8 | 33.5 |
| 38.0 | 38.2 | 38.0 | 38.1 |
| 40.8 | 40.9 | 40.8 | 40.8 |
| 43.1 | 43.2 | 43.1 | 43.3 |
| 47.4 | 47.4 | 47.5 | 47.4 |
| 56.6 | 56.7 | 56.9 | 56.6 |
| 60.3 | 60.4 | 60.4 | 60.4 |
| 63.2 | 63.5 | 63.2 | 63.2 |
| 65.8 | 66.0 | 65.9 | 65.8 |
| 78.3 | 78.5 | 78.3 | 78.3 |
| 80.1 | 80.2 | 80.1 | 80.1 |
| 83.0 | 83.1 | 83.0 | 83.0 |
| 84.8 | 84.9 | 84.9 | 84.9 |
| 87.1 | 87.9 | 87.1 | 87.1 |
| 89.6 | 89.7 | 89.6 | 89.6 |
| 93.6 | 93.6 | 93.6 | 93.6 |
| 94.7 | 95.0 | 94.7 | 94.7 |
| 117.9 | 117.9 | 117.9 | 118.1 |
| 122.7 | 122.7 | 122.9 | 122.7 |
| 132.5 | 132.5 | 133.1 | 132.6 |
| 135.1 | 136.4 | 135.1 | 135.1 |
| 137.8 | 138.1 | 137.8 | 137.8 |
| 141.3 | 141.3 | 141.3 | 141.3 |
| 143.8 | 143.9 | 143.8 | 143.9 |
| 149.3 | 149.3 | 149.5 | 149.4 |
| 150.2 | 150.5 | 150.8 | 150.9 |
| 152.3 | 154.1 | 152.4 | 154.6 |
| 159.5 | 159.6 | 159.5 | 159.5 |
| 164.3 | 164.3 | 164.4 | 164.3 |
| 181.1 | 188.2 | 181.4 | 183.4 |
| 197.8 | 197.8 | 203.2 | 199.1 |
| 235.6 | 238.8 | 235.7 | 235.7 |
| 239.0 | 239.1 | 239.3 | 239.3 |
| 239.7 | 240.8 | 240.8 | 240.6 |
| 241.0 | 245.1 | 245.5 | 243.3 |
| 245.5 | 252.1 | 251.2 | 252.3 |
| 252.5 | 254.6 | 252.9 | 254.4 |
| 254.6 | 255.9 | 256.5 | 255.8 |
| 256.6 | 262.2 | 264.8 | 262.5 |
| 266.2 | 266.2 | 266.5 | 266.4 |
| 278.6 | 278.6 | 279.7 | 278.7 |
| 297.5 | 301.0 | 297.7 | 299.1 |
| 303.9 | 304.8 | 303.9 | 304.1 |
| 305.8 | 305.8 | 305.8 | 305.8 |
| 306.0 | 306.5 | 306.0 | 306.1 |
| 308.4 | 308.6 | 308.6 | 308.4 |
| 309.3 | 309.4 | 309.7 | 309.3 |
| 311.1 | 311.2 | 311.1 | 311.2 |
| 312.5 | 312.6 | 312.6 | 312.6 |
| 313.5 | 313.8 | 313.6 | 313.5 |
| 315.1 | 315.1 | 315.2 | 315.1 |
| 344.9 | 344.9 | 350.3 | 345.8 |
| 458.9 | 470.9 | 459.3 | 461.7 |
| 527.0 | 527.0 | 535.0 | 528.3 |
| 635.8 | 635.9 | 635.8 | 635.8 |
| 641.6 | 641.6 | 641.6 | 641.6 |
| 642.7 | 642.7 | 642.8 | 642.8 |
| 644.1 | 644.1 | 644.2 | 644.1 |
| 646.7 | 646.8 | 646.9 | 646.8 |
| 652.7 | 652.7 | 652.7 | 652.8 |
| 656.4 | 658.1 | 656.9 | 661.8 |
| 672.4 | 672.4 | 674.1 | 673.3 |
| 692.5 | 693.5 | 692.7 | 692.5 |
| 693.6 | 697.5 | 697.4 | 694.3 |
| 697.5 | 700.5 | 699.9 | 699.2 |
| 700.7 | 701.3 | 701.6 | 701.6 |
| 701.7 | 710.0 | 709.7 | 703.1 |
| 710.1 | 731.7 | 731.7 | 730.8 |
| 731.7 | 734.7 | 734.4 | 734.6 |
| 734.7 | 734.9 | 734.8 | 734.8 |
| 734.9 | 744.5 | 740.1 | 740.9 |
| 744.6 | 754.7 | 754.8 | 751.4 |
| 754.8 | 770.6 | 770.8 | 770.0 |
| 770.8 | 773.3 | 777.0 | 782.0 |

The Lyddane–Sachs–Teller relation checks the bookkeeping: the product of the squared frequencies with the field, over that without it, has to equal ε(0)/ε∞ along q. Along x the product is 2.173, and 5.233/2.408 = 2.173. Along y the product is 1.826, and 4.376/2.396 = 1.826. Along z the product is 1.684, and 3.918/2.327 = 1.684.

Over all directions the highest polar vibration reaches 782 cm⁻¹, against 771 without the field.

## Error bars

The response was calculated again on the same structure in HSE06, from a mesh of 3×2×2, to see how much rests on the functional. That run printed:

```
  ε∞ (high-frequency dielectric tensor):
        2.330092    -0.005780    -0.014294
       -0.005780     2.319858    -0.029656
       -0.014294    -0.029656     2.256680
  Born effective charges Z* (e; rows j = field, columns β = displacement):
    site 0:
        -0.70310    0.53667    0.15785
         0.51361   -1.49553   -0.30198
         0.13344   -0.26418   -0.53165
    site 1:
        -1.42637   -0.22493   -0.60110
        -0.21333   -0.49670   -0.12919
        -0.57592   -0.12655   -0.79756
    site 2:
        -1.42410   -0.28223   -0.59459
        -0.25942   -0.51252   -0.16056
        -0.57253   -0.16490   -0.78744
    site 3:
        -0.65249    0.50990    0.11791
         0.49223   -1.57678   -0.26520
         0.11420   -0.26953   -0.49373
    site 4:
        -0.71514   -0.27611    0.48853
        -0.28359   -0.73454    0.50058
         0.46360    0.45600   -1.27453
    site 5:
        -0.69632    0.52122    0.15402
         0.50817   -1.47393   -0.32057
         0.13648   -0.28245   -0.53842
    site 6:
        -0.89049    0.44423    0.18716
         0.44950   -1.36605   -0.33630
         0.17152   -0.27768   -0.78506
    site 7:
        -1.42081   -0.19165   -0.62952
        -0.19994   -0.47513   -0.12781
        -0.59348   -0.11741   -0.82333
    site 8:
        -0.67811    0.51383    0.14262
         0.50501   -1.54871   -0.30031
         0.12539   -0.26804   -0.52492
    site 9:
        -0.89197   -0.19624    0.44116
        -0.20983   -0.78622    0.34115
         0.43456    0.28369   -1.36402
    site 10:
        -0.89197   -0.19624    0.44116
        -0.20983   -0.78622    0.34115
         0.43456    0.28369   -1.36402
    site 11:
        -1.43675   -0.57516    0.03571
        -0.49083   -1.02008    0.14950
         0.01629    0.16739   -0.94417
    site 12:
        -0.89049    0.44423    0.18716
         0.44950   -1.36605   -0.33630
         0.17152   -0.27768   -0.78506
    site 13:
        -1.38441   -0.26205   -0.58643
        -0.24149   -0.52144   -0.15292
        -0.56141   -0.15555   -0.80973
    site 14:
        -0.70612    0.52259    0.10559
         0.54791   -1.58017   -0.24490
         0.11340   -0.24507   -0.52948
    site 15:
        -1.39352   -0.21456   -0.60339
        -0.21665   -0.50714   -0.14158
        -0.57039   -0.13614   -0.81747
    site 16:
        -0.69997    0.53037    0.14645
         0.52078   -1.51039   -0.30254
         0.12337   -0.25927   -0.51657
    site 17:
        -0.69396   -0.28096    0.46198
        -0.29057   -0.76328    0.53496
         0.44332    0.49061   -1.27257
    site 18:
        -0.71824   -0.30870    0.44974
        -0.31812   -0.82494    0.52677
         0.47014    0.53212   -1.27641
    site 19:
        -1.42410   -0.28223   -0.59459
        -0.25942   -0.51252   -0.16056
        -0.57253   -0.16490   -0.78744
    site 20:
        -0.67811    0.51383    0.14262
         0.50501   -1.54871   -0.30031
         0.12539   -0.26804   -0.52492
    site 21:
        -1.43552   -0.23004   -0.59926
        -0.21857   -0.50372   -0.13133
        -0.57570   -0.13650   -0.79009
    site 22:
        -1.42081   -0.19165   -0.62952
        -0.19994   -0.47513   -0.12781
        -0.59348   -0.11741   -0.82333
    site 23:
        -0.70684   -0.27291    0.47914
        -0.27831   -0.72232    0.50045
         0.46297    0.46988   -1.28802
    site 24:
        -0.65249    0.50990    0.11791
         0.49223   -1.57678   -0.26520
         0.11420   -0.26953   -0.49373
    site 25:
        -1.43604    0.44174   -0.36923
         0.36868   -1.14182    0.03787
        -0.32511    0.01904   -0.82279
    site 26:
        -0.69632    0.52122    0.15402
         0.50817   -1.47393   -0.32057
         0.13648   -0.28245   -0.53842
    site 27:
        -0.70684   -0.27291    0.47914
        -0.27831   -0.72232    0.50045
         0.46297    0.46988   -1.28802
    site 28:
        -1.39352   -0.21456   -0.60339
        -0.21665   -0.50714   -0.14158
        -0.57039   -0.13614   -0.81747
    site 29:
        -0.69396   -0.28096    0.46198
        -0.29057   -0.76328    0.53496
         0.44332    0.49061   -1.27257
    site 30:
        -0.71824   -0.30870    0.44974
        -0.31812   -0.82494    0.52677
         0.47014    0.53212   -1.27641
    site 31:
        -0.70612    0.52259    0.10559
         0.54791   -1.58017   -0.24490
         0.11340   -0.24507   -0.52948
    site 32:
        -0.71514   -0.27611    0.48853
        -0.28359   -0.73454    0.50058
         0.46360    0.45600   -1.27453
    site 33:
        -1.43552   -0.23004   -0.59926
        -0.21857   -0.50372   -0.13133
        -0.57570   -0.13650   -0.79009
    site 34:
        -0.65900   -0.29705    0.43951
        -0.28233   -0.80460    0.55482
         0.41804    0.55246   -1.25719
    site 35:
        -1.38441   -0.26205   -0.58643
        -0.24149   -0.52144   -0.15292
        -0.56141   -0.15555   -0.80973
    site 36:
        -0.69997    0.53037    0.14645
         0.52078   -1.51039   -0.30254
         0.12337   -0.25927   -0.51657
    site 37:
        -0.70134   -0.27917    0.47086
        -0.28897   -0.75949    0.52644
         0.45451    0.48885   -1.27295
    site 38:
        -1.42637   -0.22493   -0.60110
        -0.21333   -0.49670   -0.12919
        -0.57592   -0.12655   -0.79756
    site 39:
        -0.70134   -0.27917    0.47086
        -0.28897   -0.75949    0.52644
         0.45451    0.48885   -1.27295
    site 40:
        -0.65900   -0.29705    0.43951
        -0.28233   -0.80460    0.55482
         0.41804    0.55246   -1.25719
    site 41:
        -0.70310    0.53667    0.15785
         0.51361   -1.49553   -0.30198
         0.13344   -0.26418   -0.53165
    site 42:
        -1.43675   -0.57516    0.03571
        -0.49083   -1.02008    0.14950
         0.01629    0.16739   -0.94417
    site 43:
        -1.43604    0.44174   -0.36923
         0.36868   -1.14182    0.03787
        -0.32511    0.01904   -0.82279
    site 44:
         5.57878   -0.02627   -0.03367
         0.00209    5.62500   -0.17081
        -0.01336   -0.11948    5.16146
    site 45:
         5.63694    0.01233    0.02876
         0.01250    5.51469   -0.13047
         0.00169   -0.14903    5.25188
    site 46:
         5.57878   -0.02627   -0.03367
         0.00209    5.62500   -0.17081
        -0.01336   -0.11948    5.16146
    site 47:
         5.63694    0.01233    0.02876
         0.01250    5.51469   -0.13047
         0.00169   -0.14903    5.25188
    site 48:
         5.58272   -0.02204   -0.05210
        -0.01415    5.55414   -0.19954
        -0.00987   -0.23238    5.20316
    site 49:
         5.58272   -0.02204   -0.05210
        -0.01415    5.55414   -0.19954
        -0.00987   -0.23238    5.20316
    site 50:
         4.67215   -0.09280   -0.23771
        -0.11439    4.43170   -0.25651
        -0.28513   -0.25589    3.90160
    site 51:
         4.67215   -0.09280   -0.23771
        -0.11439    4.43170   -0.25651
        -0.28513   -0.25589    3.90160
  Z* charge neutrality: 1.951e-5 e pre-enforcement
```

Its mean ε∞ is 2.3022, and its Born charges differ from the first run's by at most 0.175 e.

The mean of ε∞ is 2.38 ± 0.01. None of the tests changes it in these digits. With the field's response in HSE06 instead it is 2.30, which the error bar leaves out.

The mean static permittivity is 4.51 ± 0.03. Worked out again, it changes by 0.024 with every frequency raised by 0.37%, as the tests moved the first frozen mode, with its noise added in quadrature. With the field's response in HSE06 instead it is 4.53, which the error bar leaves out.

The error bars are numerical, and rounded up. They leave out the functional's own error, which is usually the larger, and all effects of temperature.

```
Our DFT code, r²SCAN, ε∞ and the Born charges: 52 atoms (P-1 at rest), 4×2×2 k-points, 500 eV, 5 s on one NVIDIA H100 GPU
Our DFT code, HSE06, ε∞ and the Born charges: 52 atoms (P-1 at rest), 3×2×2 k-points, 500 eV, 162 s on one NVIDIA H100 GPU
```

## Limits

The static value is harmonic, at 0 K and fixed cell shape, and leaves out any conduction by ions or electrons.
